# The search for the structures of Rb3Sb5Br28

The nominal charges in Rb3Sb5Br28 are Rb +1, Sb +5 and Br -1. A search relaxed 39068 starts, in cells of up to 36 atoms, and found 4748 distinct states, numbered from the lowest. These energies come from a learned interatomic potential, not from DFT, and are for static structures at zero pressure. They are in meV per atom above the lowest state. A structure is given by its space group, its conventional cell in Å and degrees, and one atom of each site, with its Wyckoff position and fractional coordinates. Wave vectors and meshes refer to the primitive cell that was calculated, which isn't always the one printed. An atom's neighbours are those within 1.2 times the distance of its nearest, with each distance scaled by the two atoms' covalent radii, and any within the sum of those radii.

## The course of the search

Of the states, 46 lie within 5 meV/atom of the lowest, 116 within 10, 917 within 25, 4268 within 50 and 4739 within 100. After the first search, 3 more lineages each began from starts of their own, and then all were merged. Before the merger the first search ended at 0.0 meV/atom, and the others at +8.2, +15.5 and +11.8. No start reached the lowest state directly: it came from changing or reordering another, so a lower state may well exist. Within 50 meV/atom of it, starts reached 4264 states, 3522 of them only once and 242 twice. By the Chao1 estimate about 25516 more in that range were missed.

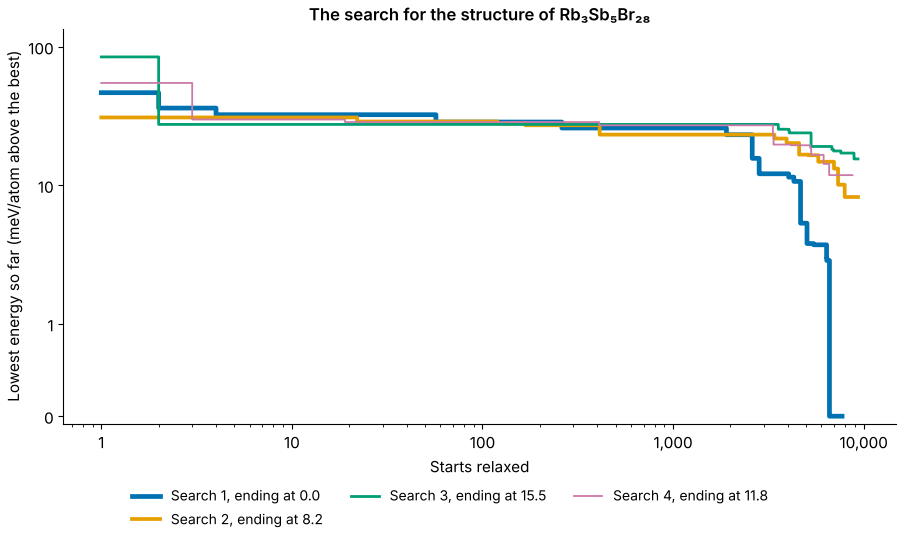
The lowest energy against the number of starts in 4 independent searches, which ended at 0.0, 8.2, 15.5 and 11.8 meV/atom above the lowest state. They were then merged, and 3,960 more starts, not shown, found nothing lower. The energy axis is linear up to 1 meV/atom and logarithmic above.

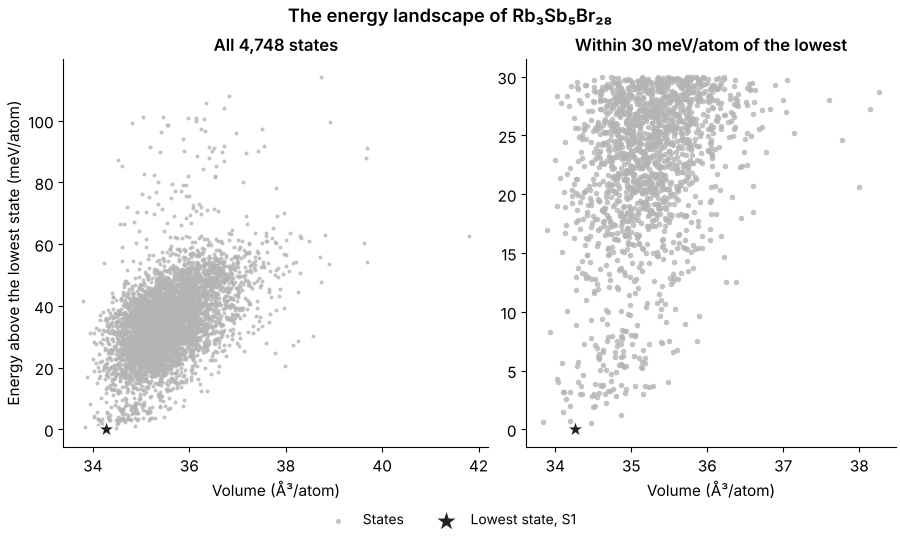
The energy and volume of the 4,748 states that the search relaxed fully, of which 1,585 lie within 30 meV/atom of the lowest. The lowest, S1, has space group P1 and 34.26 Å³/atom. Only the lower starts were followed to the end, so high states are under-counted.

## The low-lying structures

S1, with 36 atoms in the cell that was calculated:
P1; a 9.063, b 12.732, c 12.782, α 64.6, β 73.0, γ 70.1
Rb 0.494 0.095 0.200
Rb 0.851 0.589 0.978
Rb 0.184 0.905 0.007
Sb 0.692 0.999 0.876
Sb 0.865 0.447 0.678
Sb 0.990 0.006 0.326
Sb 0.334 0.499 0.105
Sb 0.470 0.552 0.452
Br 0.721 0.148 0.668
Br 0.731 0.639 0.715
Br 0.019 0.152 0.111
Br 0.615 0.382 0.043
Br 0.338 0.352 0.315
Br 0.710 0.137 0.361
Br 0.043 0.370 0.829
Br 0.571 0.878 0.823
Br 0.670 0.846 0.089
Br 0.708 0.393 0.412
Br 0.953 0.860 0.534
Br 0.458 0.630 0.146
Br 0.333 0.650 0.897
Br 0.883 0.888 0.260
Br 0.447 0.473 0.672
Br 0.414 0.121 0.932
Br 0.640 0.691 0.408
Br 0.060 0.533 0.503
Br 0.321 0.843 0.603
Br 0.505 0.956 0.506
Br 0.214 0.372 0.061
Br 0.101 0.132 0.378
Br 0.056 0.619 0.167
Br 0.273 0.881 0.279
Br 0.969 0.868 0.833
Br 0.351 0.203 0.628
Br 0.810 0.115 0.939
Br 0.106 0.182 0.636
Rb has 9 to 11 Br at 3.51–3.83 Å; Sb has 3 or 6 Br at 2.50–2.59 Å; Br–Br contacts of 2.30 Å.
Volume 34.26 Å³/atom. Energy 0.0 meV/atom.
By those neighbours, the Rb polyhedra share corners and edges with one another and form sheets; no two Sb share an anion. All the bonds between cations and anions together form isolated groups and sheets.

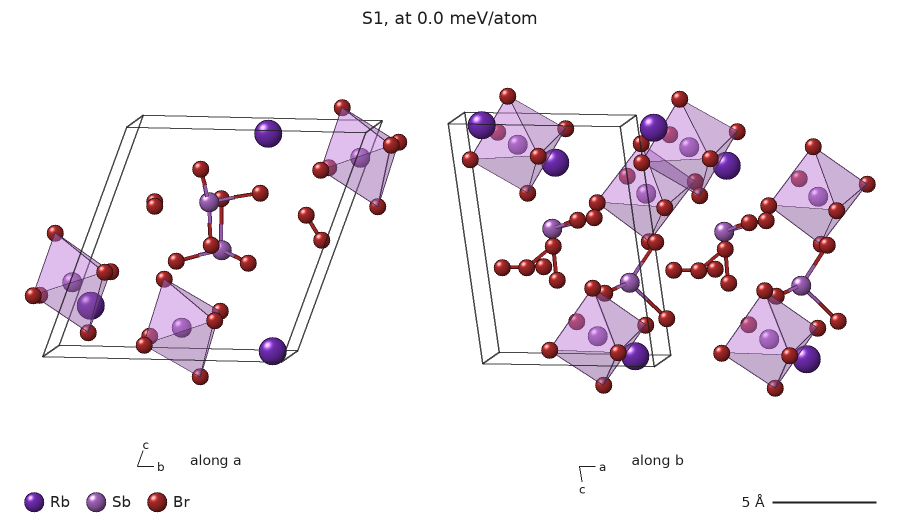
S1, at 0.0 meV/atom, seen along a (left) and along b (right), with its conventional cell outlined. Polyhedra are drawn round Sb where four to nine neighbours enclose it, and the bonds of Rb are left out.

S2, with 36 atoms in the cell that was calculated:
P1; a 9.122, b 12.713, c 12.752, α 65.4, β 71.8, γ 70.4
Rb 0.484 0.141 0.207
Rb 0.847 0.635 0.975
Rb 0.200 0.947 0.013
Sb 0.704 0.040 0.882
Sb 0.808 0.450 0.742
Sb 0.987 0.045 0.337
Sb 0.328 0.544 0.109
Sb 0.425 0.606 0.471
Br 0.757 0.188 0.680
Br 0.746 0.668 0.708
Br 0.886 0.925 0.268
Br 0.614 0.425 0.049
Br 0.316 0.395 0.315
Br 0.704 0.171 0.375
Br 0.039 0.404 0.838
Br 0.593 0.922 0.817
Br 0.663 0.888 0.093
Br 0.968 0.465 0.540
Br 0.090 0.172 0.394
Br 0.449 0.669 0.160
Br 0.347 0.694 0.902
Br 0.947 0.900 0.543
Br 0.365 0.253 0.614
Br 0.425 0.165 0.932
Br 0.633 0.720 0.398
Br 0.181 0.139 0.707
Br 0.421 0.531 0.688
Br 0.617 0.424 0.438
Br 0.218 0.421 0.051
Br 0.023 0.191 0.124
Br 0.050 0.662 0.169
Br 0.272 0.925 0.286
Br 0.983 0.907 0.844
Br 0.325 0.867 0.605
Br 0.815 0.147 0.961
Br 0.505 0.985 0.511
Rb has 9 or 11 Br at 3.52–3.85 Å; Sb has 3 or 6 Br at 2.49–2.59 Å; Br–Br contacts of 2.29–2.30 Å.
Volume 34.47 Å³/atom. Energy +0.6 meV/atom.
By those neighbours, the Rb polyhedra share corners and edges with one another and form sheets; no two Sb share an anion. All the bonds between cations and anions together form isolated groups and sheets.

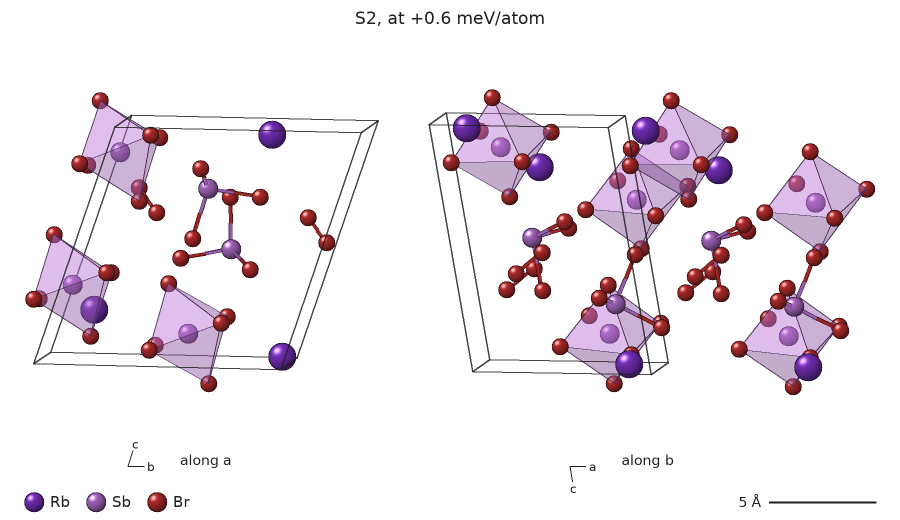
S2, at +0.6 meV/atom, seen along a (left) and along b (right), with its conventional cell outlined. Polyhedra are drawn round Sb where four to nine neighbours enclose it, and the bonds of Rb are left out.

S3, with 36 atoms in the cell that was calculated:
P1; a 9.236, b 12.457, c 12.607, α 66.2, β 70.8, γ 70.3
Rb 0.499 0.102 0.198
Rb 0.851 0.582 0.977
Rb 0.193 0.914 0.988
Sb 0.707 0.997 0.862
Sb 0.821 0.405 0.725
Sb 0.985 0.025 0.313
Sb 0.336 0.512 0.082
Sb 0.241 0.624 0.631
Br 0.756 0.147 0.658
Br 0.780 0.629 0.676
Br 0.010 0.167 0.097
Br 0.620 0.388 0.021
Br 0.329 0.368 0.292
Br 0.876 0.894 0.260
Br 0.060 0.364 0.809
Br 0.597 0.875 0.801
Br 0.673 0.845 0.075
Br 0.235 0.594 0.451
Br 0.954 0.885 0.525
Br 0.449 0.647 0.124
Br 0.356 0.656 0.868
Br 0.265 0.904 0.251
Br 0.465 0.439 0.679
Br 0.432 0.122 0.921
Br 0.665 0.608 0.352
Br 0.716 0.425 0.329
Br 0.405 0.778 0.543
Br 0.971 0.394 0.525
Br 0.227 0.380 0.034
Br 0.706 0.152 0.361
Br 0.059 0.632 0.144
Br 0.095 0.157 0.361
Br 0.986 0.860 0.818
Br 0.365 0.190 0.605
Br 0.822 0.106 0.938
Br 0.201 0.061 0.676
Rb has 10 or 11 Br at 3.51–4.01 Å; Sb has 3 or 6 Br at 2.47–2.59 Å; Br–Br contacts of 2.29 Å.
Volume 33.84 Å³/atom. Energy +0.7 meV/atom.
By those neighbours, the Rb polyhedra share corners and edges with one another and form sheets; no two Sb share an anion. All the bonds between cations and anions together form isolated groups and sheets.

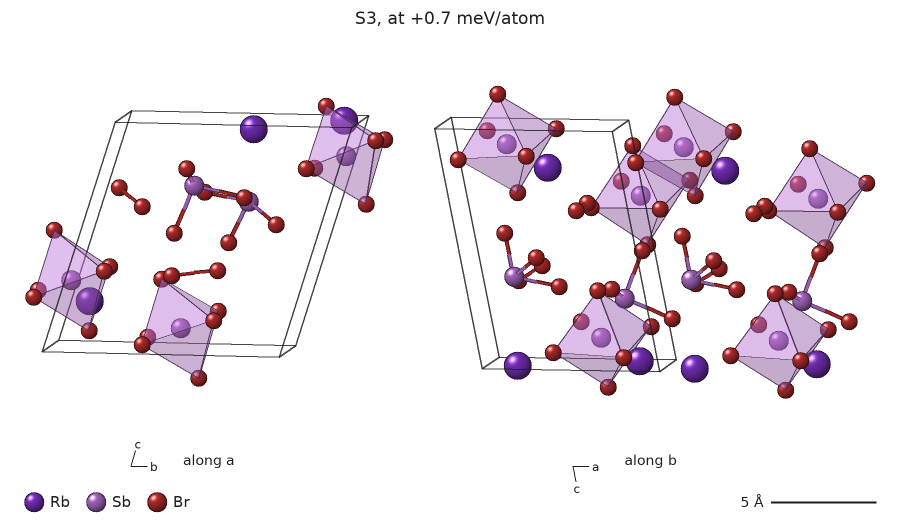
S3, at +0.7 meV/atom, seen along a (left) and along b (right), with its conventional cell outlined. Polyhedra are drawn round Sb where four to nine neighbours enclose it, and the bonds of Rb are left out.

S4, with 36 atoms in the cell that was calculated:
P1; a 9.247, b 12.536, c 12.690, α 66.3, β 69.1, γ 71.4
Rb 0.515 0.784 0.874
Rb 0.151 0.018 0.393
Rb 0.815 0.991 0.065
Sb 0.311 0.117 0.983
Sb 0.172 0.260 0.579
Sb 0.021 0.672 0.948
Sb 0.669 0.901 0.462
Sb 0.608 0.443 0.567
Br 0.270 0.325 0.838
Br 0.223 0.301 0.359
Br 0.994 0.889 0.807
Br 0.386 0.962 0.587
Br 0.676 0.690 0.610
Br 0.304 0.636 0.815
Br 0.926 0.179 0.627
Br 0.416 0.174 0.109
Br 0.342 0.901 0.128
Br 0.357 0.591 0.529
Br 0.053 0.462 0.086
Br 0.555 0.852 0.336
Br 0.657 0.113 0.318
Br 0.119 0.735 0.075
Br 0.553 0.283 0.522
Br 0.589 0.064 0.857
Br 0.407 0.565 0.280
Br 0.017 0.460 0.589
Br 0.788 0.516 0.367
Br 0.483 0.507 0.114
Br 0.778 0.949 0.593
Br 0.920 0.621 0.816
Br 0.949 0.837 0.344
Br 0.738 0.728 0.070
Br 0.033 0.157 0.120
Br 0.602 0.430 0.878
Br 0.197 0.047 0.871
Br 0.812 0.309 0.954
Rb has 9 or 11 Br at 3.50–3.86 Å; Sb has 3 or 6 Br at 2.47–2.59 Å; Br–Br contacts of 2.30–2.31 Å.
Volume 34.20 Å³/atom. Energy +0.7 meV/atom.
By those neighbours, the Rb polyhedra share corners and edges with one another and form sheets; no two Sb share an anion. All the bonds between cations and anions together form isolated groups and sheets.

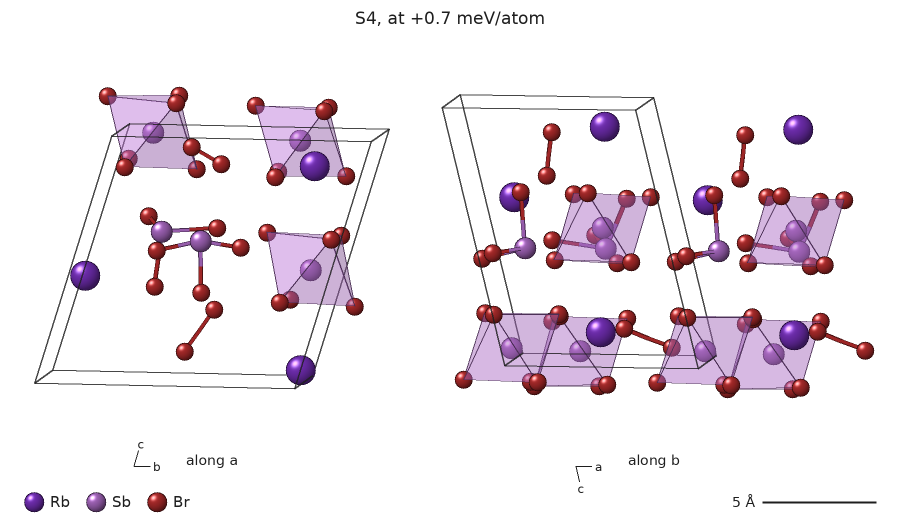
S4, at +0.7 meV/atom, seen along a (left) and along b (right), with its conventional cell outlined. Polyhedra are drawn round Sb where four to nine neighbours enclose it, and the bonds of Rb are left out.

S5, with 36 atoms in the cell that was calculated:
P1; a 8.947, b 12.665, c 12.754, α 105.2, β 101.2, γ 109.0
Rb 0.380 0.115 0.775
Rb 0.119 0.635 0.018
Rb 0.793 0.967 0.996
Sb 0.387 0.062 0.123
Sb 0.373 0.454 0.226
Sb 0.794 0.028 0.658
Sb 0.587 0.540 0.886
Sb 0.819 0.617 0.551
Br 0.471 0.219 0.314
Br 0.451 0.664 0.221
Br 0.875 0.182 0.859
Br 0.359 0.402 0.940
Br 0.411 0.441 0.680
Br 0.044 0.166 0.626
Br 0.065 0.406 0.147
Br 0.558 0.960 0.202
Br 0.297 0.901 0.924
Br 0.382 0.514 0.431
Br 0.716 0.871 0.467
Br 0.457 0.693 0.911
Br 0.770 0.642 0.094
Br 0.973 0.931 0.744
Br 0.925 0.281 0.392
Br 0.629 0.189 0.071
Br 0.129 0.686 0.625
Br 0.032 0.154 0.301
Br 0.795 0.545 0.341
Br 0.770 0.418 0.571
Br 0.726 0.393 0.863
Br 0.609 0.120 0.576
Br 0.818 0.685 0.836
Br 0.550 0.893 0.705
Br 0.131 0.929 0.159
Br 0.095 0.881 0.438
Br 0.206 0.155 0.033
Br 0.250 0.783 0.367
Rb has 8 to 11 Br at 3.39–4.10 Å (uncounted ones from 4.12); Sb has 3 or 6 Br at 2.50–2.59 Å; Br–Br contacts of 2.30 Å.
Volume 34.87 Å³/atom. Energy +1.2 meV/atom.
By those neighbours, the Rb polyhedra share corners, edges and faces with one another and form sheets; no two Sb share an anion. All the bonds between cations and anions together form isolated groups and sheets.

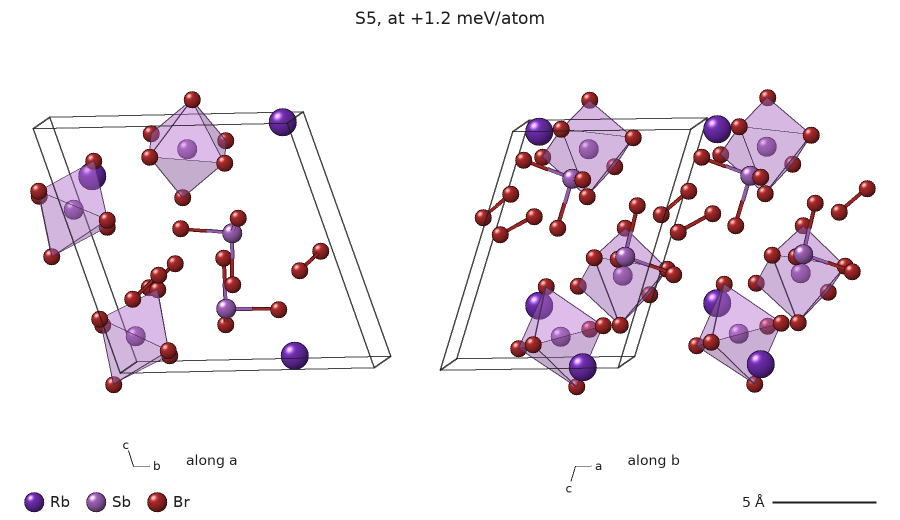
S5, at +1.2 meV/atom, seen along a (left) and along b (right), with its conventional cell outlined. Polyhedra are drawn round Sb where four to nine neighbours enclose it, and the bonds of Rb are left out.

S6, with 36 atoms in the cell that was calculated:
P1; a 9.087, b 12.695, c 12.814, α 99.4, β 110.6, γ 110.3
Rb 0.703 0.198 0.904
Rb 0.832 0.952 0.411
Rb 0.183 0.999 0.102
Sb 0.578 0.861 0.013
Sb 0.543 0.736 0.588
Sb 0.291 0.315 0.981
Sb 0.427 0.089 0.496
Sb 0.927 0.524 0.593
Br 0.407 0.654 0.869
Br 0.456 0.677 0.371
Br 0.100 0.101 0.840
Br 0.668 0.034 0.615
Br 0.618 0.300 0.639
Br 0.059 0.375 0.865
Br 0.868 0.813 0.637
Br 0.433 0.815 0.148
Br 0.758 0.077 0.154
Br 0.682 0.462 0.396
Br 0.486 0.523 0.118
Br 0.576 0.132 0.363
Br 0.238 0.876 0.359
Br 0.141 0.264 0.113
Br 0.140 0.689 0.557
Br 0.346 0.921 0.895
Br 0.009 0.420 0.301
Br 0.039 0.373 0.550
Br 0.954 0.489 0.142
Br 0.504 0.537 0.608
Br 0.282 0.041 0.631
Br 0.431 0.351 0.839
Br 0.199 0.152 0.382
Br 0.513 0.245 0.092
Br 0.820 0.812 0.137
Br 0.013 0.706 0.897
Br 0.745 0.924 0.891
Br 0.784 0.559 0.904
Rb has 9 or 11 Br at 3.49–3.84 Å; Sb has 3 or 6 Br at 2.47–2.58 Å; Br–Br contacts of 2.30–2.31 Å.
Volume 34.10 Å³/atom. Energy +1.4 meV/atom.
By those neighbours, the Rb polyhedra share corners and edges with one another and form sheets; no two Sb share an anion. All the bonds between cations and anions together form isolated groups and sheets.

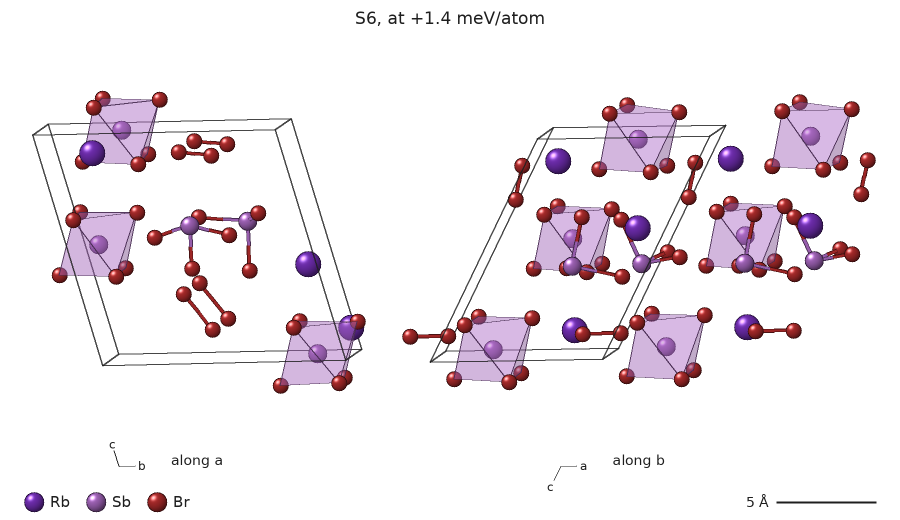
S6, at +1.4 meV/atom, seen along a (left) and along b (right), with its conventional cell outlined. Polyhedra are drawn round Sb where four to nine neighbours enclose it, and the bonds of Rb are left out.

S7, with 36 atoms in the cell that was calculated:
P1; a 8.901, b 12.823, c 12.878, α 100.8, β 109.4, γ 108.5
Rb 0.289 0.134 0.788
Rb 0.117 0.626 0.000
Rb 0.804 0.936 0.988
Sb 0.420 0.043 0.126
Sb 0.413 0.468 0.265
Sb 0.696 0.038 0.662
Sb 0.550 0.529 0.875
Sb 0.073 0.556 0.542
Br 0.576 0.197 0.326
Br 0.479 0.664 0.234
Br 0.882 0.192 0.866
Br 0.340 0.389 0.672
Br 0.751 0.640 0.794
Br 0.914 0.138 0.590
Br 0.088 0.407 0.159
Br 0.610 0.937 0.191
Br 0.252 0.889 0.922
Br 0.456 0.552 0.469
Br 0.512 0.883 0.468
Br 0.391 0.665 0.848
Br 0.341 0.419 0.954
Br 0.871 0.920 0.730
Br 0.008 0.248 0.370
Br 0.634 0.161 0.056
Br 0.022 0.726 0.628
Br 0.249 0.228 0.354
Br 0.857 0.513 0.337
Br 0.872 0.418 0.599
Br 0.707 0.395 0.905
Br 0.535 0.168 0.612
Br 0.763 0.671 0.079
Br 0.483 0.937 0.742
Br 0.194 0.919 0.185
Br 0.878 0.841 0.382
Br 0.225 0.148 0.053
Br 0.160 0.981 0.481
Rb has 9 to 11 Br at 3.42–3.92 Å; Sb has 3 or 6 Br at 2.49–2.57 Å; Br–Br contacts of 2.30–2.31 Å.
Volume 34.50 Å³/atom. Energy +1.9 meV/atom.
By those neighbours, the Rb polyhedra share corners, edges and faces with one another and form sheets; no two Sb share an anion. All the bonds between cations and anions together form isolated groups and sheets.

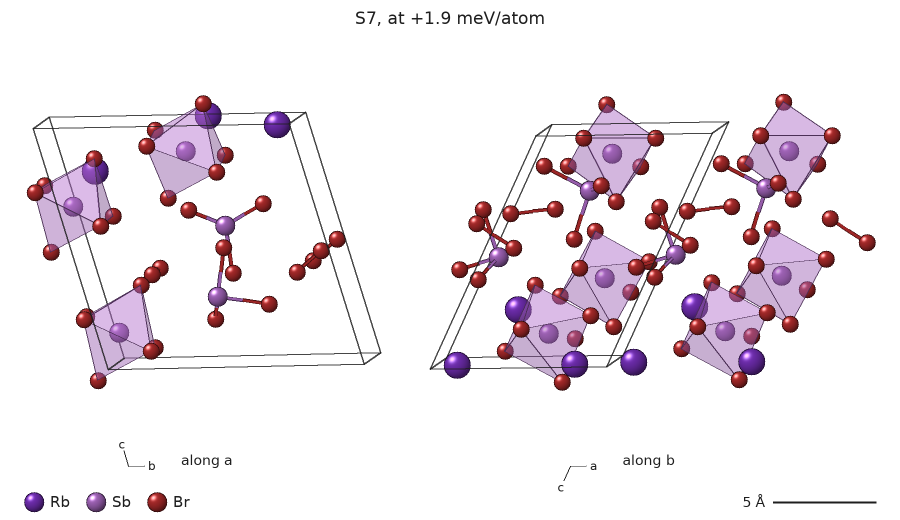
S7, at +1.9 meV/atom, seen along a (left) and along b (right), with its conventional cell outlined. Polyhedra are drawn round Sb where four to nine neighbours enclose it, and the bonds of Rb are left out.

S8, with 36 atoms in the cell that was calculated:
P1; a 9.665, b 12.537, c 12.698, α 61.3, β 68.5, γ 70.3
Rb 0.781 0.915 0.794
Rb 0.424 0.488 0.922
Rb 0.067 0.078 0.037
Sb 0.548 0.023 0.124
Sb 0.154 0.397 0.376
Sb 0.299 0.971 0.709
Sb 0.924 0.497 0.915
Sb 0.693 0.598 0.457
Br 0.490 0.876 0.353
Br 0.036 0.623 0.265
Br 0.402 0.099 0.758
Br 0.031 0.613 0.976
Br 0.957 0.663 0.694
Br 0.248 0.819 0.939
Br 0.411 0.425 0.225
Br 0.286 0.158 0.162
Br 0.599 0.175 0.893
Br 0.437 0.570 0.610
Br 0.188 0.850 0.660
Br 0.188 0.373 0.856
Br 0.891 0.331 0.137
Br 0.035 0.105 0.751
Br 0.637 0.567 0.300
Br 0.445 0.896 0.074
Br 0.811 0.372 0.567
Br 0.207 0.429 0.534
Br 0.701 0.166 0.458
Br 0.951 0.111 0.462
Br 0.660 0.620 0.975
Br 0.561 0.838 0.668
Br 0.818 0.381 0.854
Br 0.357 0.120 0.479
Br 0.659 0.147 0.170
Br 0.145 0.830 0.372
Br 0.811 0.890 0.081
Br 0.894 0.884 0.371
Rb has 9 or 12 Br at 3.50–4.10 Å; Sb has 3 or 6 Br at 2.48–2.58 Å; Br–Br contacts of 2.29 Å.
Volume 34.19 Å³/atom. Energy +2.0 meV/atom.
By those neighbours, the Rb polyhedra share corners and edges with one another and form sheets; no two Sb share an anion. All the bonds between cations and anions together form sheets.

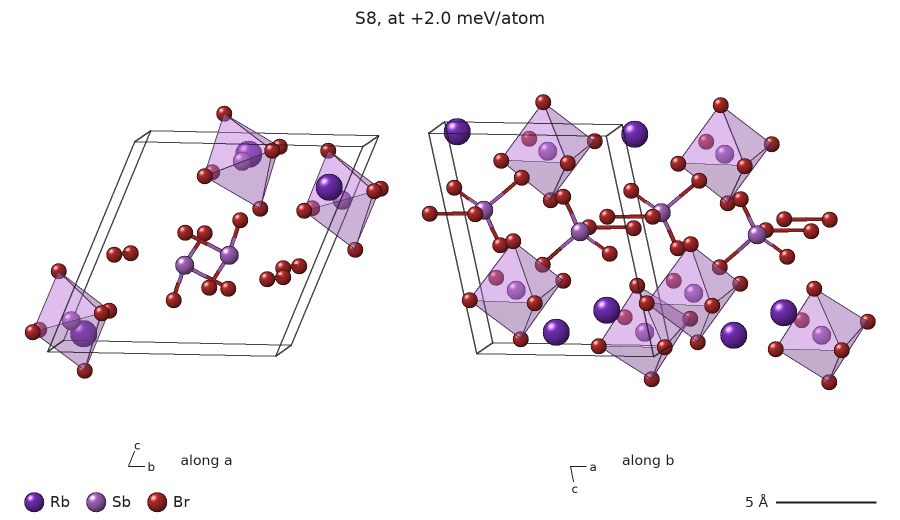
S8, at +2.0 meV/atom, seen along a (left) and along b (right), with its conventional cell outlined. Polyhedra are drawn round Sb where four to nine neighbours enclose it, and the bonds of Rb are left out.

S9, with 36 atoms in the cell that was calculated:
P1; a 8.919, b 12.600, c 12.879, α 100.7, β 107.1, γ 109.0
Rb 0.427 0.888 0.162
Rb 0.726 0.579 0.198
Rb 0.888 0.093 0.980
Sb 0.306 0.995 0.846
Sb 0.506 0.414 0.663
Sb 0.016 0.990 0.309
Sb 0.161 0.490 0.075
Sb 0.967 0.421 0.480
Br 0.130 0.853 0.650
Br 0.664 0.624 0.787
Br 0.832 0.845 0.104
Br 0.008 0.628 0.049
Br 0.363 0.629 0.276
Br 0.183 0.859 0.341
Br 0.248 0.391 0.716
Br 0.527 0.118 0.780
Br 0.490 0.138 0.050
Br 0.067 0.612 0.433
Br 0.188 0.123 0.511
Br 0.949 0.376 0.154
Br 0.964 0.352 0.875
Br 0.225 0.107 0.233
Br 0.906 0.516 0.644
Br 0.478 0.869 0.891
Br 0.665 0.342 0.334
Br 0.389 0.451 0.478
Br 0.839 0.184 0.573
Br 0.556 0.057 0.472
Br 0.374 0.606 0.998
Br 0.795 0.864 0.373
Br 0.314 0.352 0.101
Br 0.844 0.114 0.267
Br 0.140 0.125 0.811
Br 0.480 0.785 0.581
Br 0.097 0.881 0.926
Br 0.760 0.919 0.679
Rb has 10 or 12 Br at 3.45–4.09 Å; Sb has 3 or 6 Br at 2.49–2.59 Å; Br–Br contacts of 2.30 Å.
Volume 34.52 Å³/atom. Energy +2.0 meV/atom.
By those neighbours, the Rb polyhedra share corners, edges and faces with one another and form sheets; no two Sb share an anion. All the bonds between cations and anions together form isolated groups and sheets.

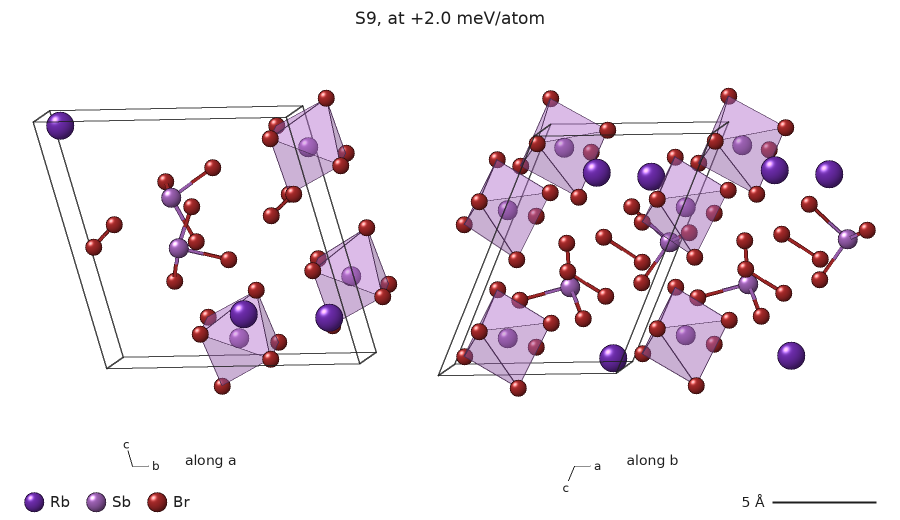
S9, at +2.0 meV/atom, seen along a (left) and along b (right), with its conventional cell outlined. Polyhedra are drawn round Sb where four to nine neighbours enclose it, and the bonds of Rb are left out.

S10, with 36 atoms in the cell that was calculated:
P1; a 8.896, b 12.608, c 12.985, α 101.1, β 108.3, γ 107.9
Rb 0.422 0.888 0.165
Rb 0.734 0.583 0.203
Rb 0.892 0.095 0.984
Sb 0.307 0.000 0.852
Sb 0.547 0.436 0.682
Sb 0.017 0.987 0.307
Sb 0.162 0.492 0.077
Sb 0.989 0.427 0.489
Br 0.134 0.862 0.654
Br 0.673 0.649 0.793
Br 0.832 0.843 0.103
Br 0.003 0.627 0.046
Br 0.363 0.631 0.278
Br 0.182 0.857 0.345
Br 0.283 0.394 0.728
Br 0.529 0.126 0.795
Br 0.487 0.140 0.060
Br 0.080 0.615 0.441
Br 0.191 0.127 0.510
Br 0.950 0.379 0.152
Br 0.967 0.353 0.875
Br 0.229 0.102 0.235
Br 0.936 0.523 0.655
Br 0.481 0.874 0.897
Br 0.684 0.351 0.342
Br 0.412 0.455 0.490
Br 0.851 0.184 0.562
Br 0.570 0.154 0.529
Br 0.373 0.607 0.003
Br 0.795 0.869 0.372
Br 0.320 0.356 0.107
Br 0.846 0.114 0.261
Br 0.139 0.131 0.817
Br 0.485 0.797 0.580
Br 0.095 0.884 0.926
Br 0.763 0.935 0.681
Rb has 10 to 12 Br at 3.46–4.19 Å; Sb has 3 or 6 Br at 2.49–2.58 Å; Br–Br contacts of 2.30 Å.
Volume 34.66 Å³/atom. Energy +2.2 meV/atom.
By those neighbours, the Rb polyhedra share corners, edges and faces with one another and form sheets; no two Sb share an anion. All the bonds between cations and anions together form isolated groups and sheets.

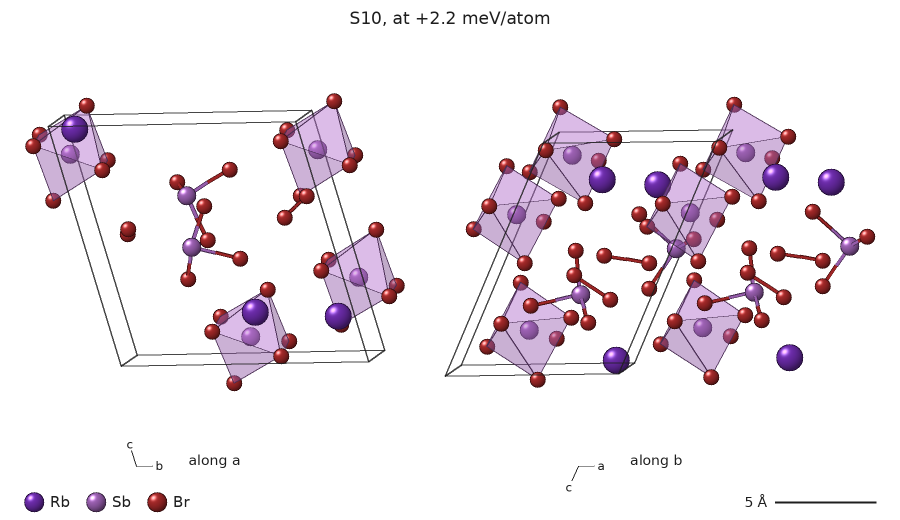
S10, at +2.2 meV/atom, seen along a (left) and along b (right), with its conventional cell outlined. Polyhedra are drawn round Sb where four to nine neighbours enclose it, and the bonds of Rb are left out.

S11, with 36 atoms in the cell that was calculated:
P1; a 9.257, b 12.628, c 12.707, α 99.4, β 111.2, γ 110.1
Rb 0.700 0.206 0.904
Rb 0.839 0.954 0.419
Rb 0.179 0.996 0.093
Sb 0.586 0.872 0.012
Sb 0.534 0.728 0.590
Sb 0.284 0.317 0.976
Sb 0.424 0.085 0.491
Sb 0.928 0.532 0.599
Br 0.413 0.664 0.866
Br 0.463 0.680 0.373
Br 0.095 0.100 0.835
Br 0.660 0.028 0.611
Br 0.613 0.297 0.639
Br 0.049 0.375 0.863
Br 0.858 0.798 0.654
Br 0.444 0.826 0.148
Br 0.765 0.088 0.157
Br 0.685 0.466 0.399
Br 0.479 0.527 0.112
Br 0.570 0.132 0.359
Br 0.237 0.872 0.350
Br 0.146 0.268 0.114
Br 0.134 0.692 0.559
Br 0.359 0.933 0.893
Br 0.013 0.418 0.312
Br 0.031 0.376 0.560
Br 0.953 0.486 0.152
Br 0.477 0.522 0.596
Br 0.283 0.035 0.627
Br 0.404 0.349 0.824
Br 0.197 0.150 0.378
Br 0.508 0.250 0.087
Br 0.821 0.819 0.137
Br 0.044 0.678 0.968
Br 0.751 0.934 0.891
Br 0.761 0.546 0.905
Rb has 9 to 12 Br at 3.47–4.13 Å; Sb has 3 or 6 Br at 2.47–2.58 Å; Br–Br contacts of 2.30–2.31 Å.
Volume 34.14 Å³/atom. Energy +2.6 meV/atom.
By those neighbours, the Rb polyhedra share corners and edges with one another and form sheets; no two Sb share an anion. All the bonds between cations and anions together form isolated groups and sheets.

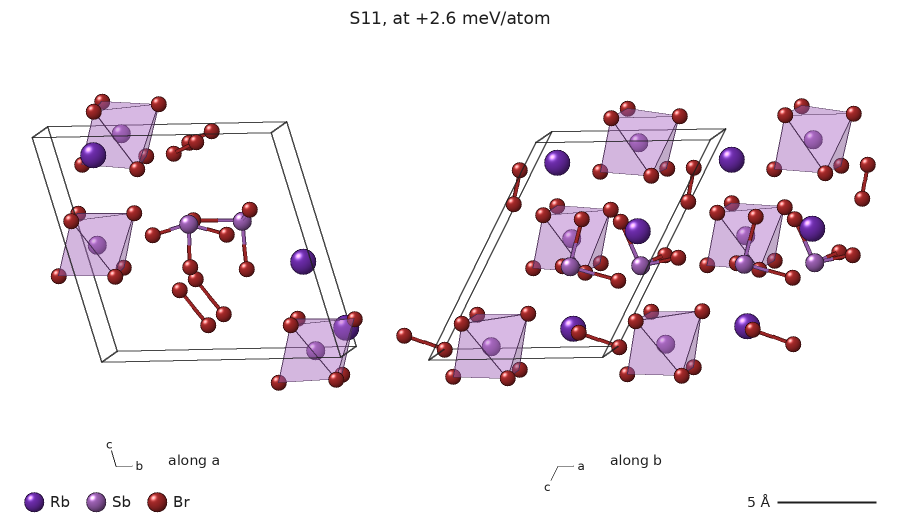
S11, at +2.6 meV/atom, seen along a (left) and along b (right), with its conventional cell outlined. Polyhedra are drawn round Sb where four to nine neighbours enclose it, and the bonds of Rb are left out.

S12, with 36 atoms in the cell that was calculated:
P1; a 9.345, b 12.521, c 12.801, α 65.1, β 69.2, γ 71.2
Rb 0.531 0.779 0.868
Rb 0.927 0.219 0.356
Rb 0.813 0.978 0.068
Sb 0.320 0.102 0.982
Sb 0.175 0.261 0.589
Sb 0.030 0.664 0.948
Sb 0.671 0.900 0.459
Sb 0.607 0.443 0.577
Br 0.273 0.315 0.835
Br 0.231 0.304 0.369
Br 0.994 0.883 0.809
Br 0.545 0.856 0.340
Br 0.678 0.686 0.613
Br 0.308 0.633 0.815
Br 0.924 0.185 0.642
Br 0.413 0.164 0.106
Br 0.355 0.885 0.124
Br 0.365 0.591 0.528
Br 0.077 0.446 0.085
Br 0.940 0.831 0.339
Br 0.658 0.116 0.309
Br 0.126 0.722 0.076
Br 0.556 0.278 0.535
Br 0.595 0.056 0.855
Br 0.422 0.559 0.280
Br 0.027 0.465 0.590
Br 0.793 0.511 0.378
Br 0.494 0.498 0.119
Br 0.401 0.964 0.587
Br 0.931 0.610 0.821
Br 0.796 0.946 0.579
Br 0.752 0.709 0.074
Br 0.038 0.137 0.111
Br 0.599 0.427 0.885
Br 0.209 0.033 0.868
Br 0.812 0.299 0.955
Rb has 8 to 12 Br at 3.41–4.17 Å; Sb has 3 or 6 Br at 2.49–2.58 Å; Br–Br contacts of 2.30–2.31 Å.
Volume 34.55 Å³/atom. Energy +2.8 meV/atom.
By those neighbours, the Rb polyhedra share corners and edges with one another and form sheets; no two Sb share an anion. All the bonds between cations and anions together form isolated groups and a three-dimensional network.

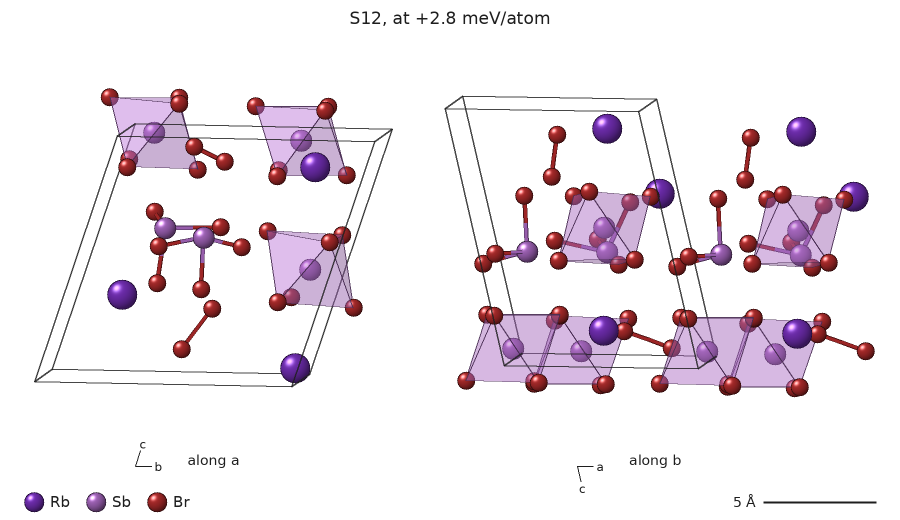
S12, at +2.8 meV/atom, seen along a (left) and along b (right), with its conventional cell outlined. Polyhedra are drawn round Sb where four to nine neighbours enclose it, and the bonds of Rb are left out.

S13, with 36 atoms in the cell that was calculated:
P1; a 9.133, b 12.569, c 12.604, α 99.8, β 108.6, γ 108.3
Rb 0.670 0.206 0.845
Rb 0.832 0.971 0.364
Rb 0.158 0.006 0.050
Sb 0.573 0.875 0.961
Sb 0.541 0.745 0.551
Sb 0.246 0.324 0.923
Sb 0.406 0.102 0.443
Sb 0.922 0.530 0.525
Br 0.412 0.673 0.819
Br 0.467 0.710 0.334
Br 0.081 0.112 0.782
Br 0.631 0.031 0.558
Br 0.599 0.306 0.584
Br 0.023 0.384 0.799
Br 0.854 0.810 0.589
Br 0.421 0.832 0.098
Br 0.741 0.085 0.106
Br 0.783 0.615 0.777
Br 0.408 0.526 0.065
Br 0.556 0.137 0.306
Br 0.218 0.895 0.307
Br 0.076 0.266 0.046
Br 0.054 0.701 0.918
Br 0.357 0.946 0.846
Br 0.019 0.371 0.470
Br 0.705 0.488 0.328
Br 0.144 0.697 0.503
Br 0.471 0.532 0.535
Br 0.262 0.062 0.582
Br 0.415 0.372 0.798
Br 0.194 0.178 0.334
Br 0.458 0.250 0.041
Br 0.796 0.813 0.083
Br 0.067 0.575 0.174
Br 0.749 0.938 0.843
Br 0.798 0.497 0.032
Rb has 10 or 11 Br at 3.46–4.17 Å; Sb has 3 or 6 Br at 2.48–2.60 Å; Br–Br contacts of 2.30 Å.
Volume 34.49 Å³/atom. Energy +2.9 meV/atom.
By those neighbours, the Rb polyhedra share corners, edges and faces with one another and form sheets; no two Sb share an anion. All the bonds between cations and anions together form isolated groups and sheets.

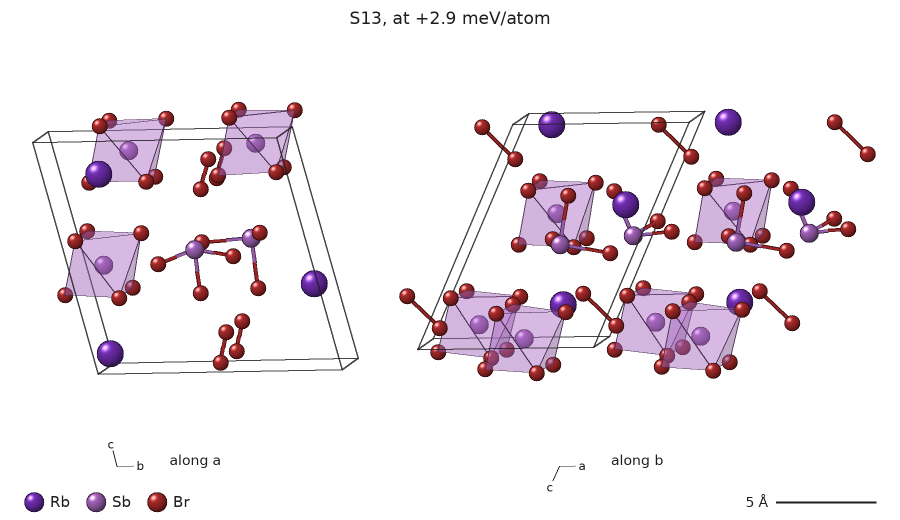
S13, at +2.9 meV/atom, seen along a (left) and along b (right), with its conventional cell outlined. Polyhedra are drawn round Sb where four to nine neighbours enclose it, and the bonds of Rb are left out.

S14, with 36 atoms in the cell that was calculated:
P1; a 9.118, b 12.748, c 12.995, α 101.1, β 109.7, γ 110.0
Rb 0.303 0.132 0.795
Rb 0.152 0.629 0.011
Rb 0.786 0.941 0.989
Sb 0.408 0.038 0.124
Sb 0.419 0.453 0.250
Sb 0.706 0.048 0.674
Sb 0.556 0.535 0.884
Sb 0.090 0.585 0.519
Br 0.544 0.190 0.323
Br 0.503 0.668 0.268
Br 0.881 0.194 0.885
Br 0.328 0.421 0.948
Br 0.367 0.385 0.680
Br 0.944 0.159 0.623
Br 0.102 0.411 0.165
Br 0.586 0.928 0.186
Br 0.250 0.885 0.915
Br 0.470 0.487 0.457
Br 0.524 0.904 0.470
Br 0.395 0.663 0.835
Br 0.740 0.687 0.089
Br 0.856 0.918 0.732
Br 0.002 0.255 0.388
Br 0.634 0.164 0.068
Br 0.004 0.726 0.616
Br 0.096 0.161 0.274
Br 0.861 0.527 0.317
Br 0.924 0.417 0.569
Br 0.715 0.410 0.939
Br 0.571 0.191 0.632
Br 0.776 0.649 0.818
Br 0.474 0.935 0.734
Br 0.169 0.904 0.166
Br 0.903 0.870 0.391
Br 0.218 0.141 0.045
Br 0.189 0.011 0.491
Rb has 9 or 11 Br at 3.46–3.95 Å; Sb has 3 or 6 Br at 2.49–2.59 Å; Br–Br contacts of 2.29–2.31 Å.
Volume 34.80 Å³/atom. Energy +2.9 meV/atom.
By those neighbours, the Rb polyhedra share corners and edges with one another and form sheets; no two Sb share an anion. All the bonds between cations and anions together form isolated groups and sheets.

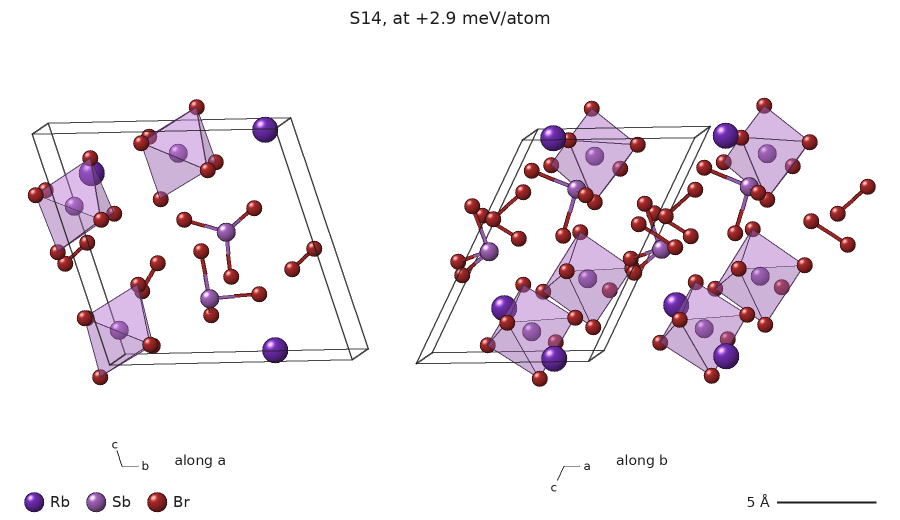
S14, at +2.9 meV/atom, seen along a (left) and along b (right), with its conventional cell outlined. Polyhedra are drawn round Sb where four to nine neighbours enclose it, and the bonds of Rb are left out.

S15, with 36 atoms in the cell that was calculated:
P1; a 9.360, b 12.588, c 12.744, α 102.7, β 111.5, γ 106.6
Rb 0.602 0.797 0.121
Rb 0.407 0.987 0.590
Rb 0.101 0.004 0.934
Sb 0.679 0.124 0.011
Sb 0.559 0.389 0.600
Sb 0.029 0.690 0.052
Sb 0.840 0.896 0.527
Sb 0.874 0.467 0.409
Br 0.850 0.343 0.136
Br 0.301 0.239 0.585
Br 0.184 0.909 0.200
Br 0.983 0.945 0.397
Br 0.686 0.680 0.380
Br 0.869 0.644 0.173
Br 0.702 0.248 0.614
Br 0.446 0.168 0.872
Br 0.514 0.903 0.871
Br 0.171 0.602 0.460
Br 0.877 0.479 0.901
Br 0.084 0.854 0.655
Br 0.993 0.110 0.675
Br 0.804 0.748 0.923
Br 0.937 0.294 0.434
Br 0.531 0.091 0.140
Br 0.340 0.564 0.708
Br 0.455 0.339 0.374
Br 0.911 0.550 0.622
Br 0.413 0.508 0.875
Br 0.602 0.944 0.400
Br 0.258 0.639 0.181
Br 0.690 0.838 0.651
Br 0.192 0.748 0.935
Br 0.819 0.149 0.873
Br 0.481 0.427 0.107
Br 0.908 0.070 0.139
Br 0.196 0.316 0.024
Rb has 9 or 11 Br at 3.48–3.92 Å; Sb has 3 or 6 Br at 2.48–2.59 Å; Br–Br contacts of 2.30–2.31 Å.
Volume 34.65 Å³/atom. Energy +3.0 meV/atom.
By those neighbours, the Rb polyhedra share corners and edges with one another and form sheets; no two Sb share an anion. All the bonds between cations and anions together form isolated groups and sheets.

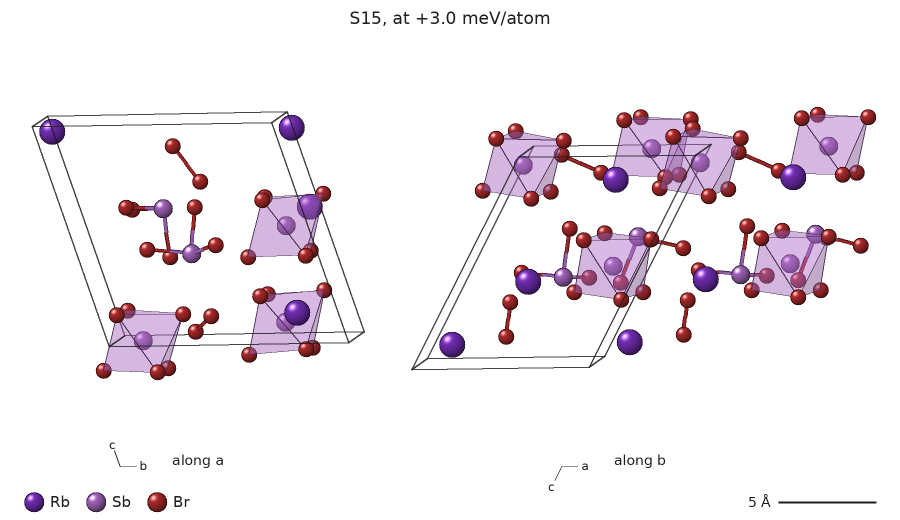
S15, at +3.0 meV/atom, seen along a (left) and along b (right), with its conventional cell outlined. Polyhedra are drawn round Sb where four to nine neighbours enclose it, and the bonds of Rb are left out.

S16, with 36 atoms in the cell that was calculated:
P1; a 9.189, b 12.715, c 12.763, α 64.6, β 71.0, γ 69.7
Rb 0.477 0.120 0.208
Rb 0.848 0.602 0.976
Rb 0.192 0.919 0.015
Sb 0.698 0.008 0.886
Sb 0.801 0.417 0.754
Sb 0.981 0.022 0.338
Sb 0.325 0.518 0.108
Sb 0.478 0.587 0.484
Br 0.744 0.160 0.683
Br 0.748 0.640 0.706
Br 0.010 0.167 0.122
Br 0.611 0.396 0.050
Br 0.309 0.368 0.316
Br 0.693 0.143 0.377
Br 0.049 0.376 0.828
Br 0.589 0.889 0.825
Br 0.662 0.853 0.100
Br 0.610 0.403 0.431
Br 0.942 0.882 0.549
Br 0.443 0.645 0.154
Br 0.344 0.668 0.898
Br 0.889 0.891 0.277
Br 0.204 0.597 0.484
Br 0.418 0.131 0.940
Br 0.444 0.478 0.705
Br 0.924 0.431 0.544
Br 0.332 0.829 0.598
Br 0.505 0.952 0.508
Br 0.219 0.394 0.050
Br 0.076 0.156 0.388
Br 0.044 0.638 0.165
Br 0.270 0.907 0.283
Br 0.978 0.877 0.845
Br 0.350 0.224 0.615
Br 0.808 0.114 0.965
Br 0.176 0.102 0.705
Rb has 9 or 11 Br at 3.47–3.99 Å; Sb has 3 or 6 Br at 2.47–2.60 Å; Br–Br contacts of 2.29–2.31 Å.
Volume 34.33 Å³/atom. Energy +3.0 meV/atom.
By those neighbours, the Rb polyhedra share corners and edges with one another and form sheets; no two Sb share an anion. All the bonds between cations and anions together form isolated groups and sheets.

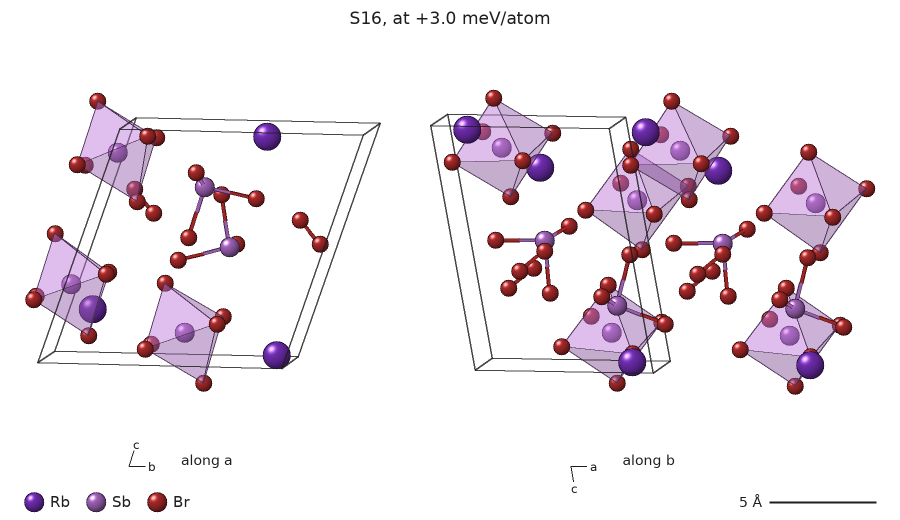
S16, at +3.0 meV/atom, seen along a (left) and along b (right), with its conventional cell outlined. Polyhedra are drawn round Sb where four to nine neighbours enclose it, and the bonds of Rb are left out.

S17, with 36 atoms in the cell that was calculated:
P1; a 9.284, b 12.794, c 12.798, α 103.4, β 111.2, γ 108.0
Rb 0.596 0.806 0.093
Rb 0.422 0.997 0.586
Rb 0.078 0.003 0.908
Sb 0.682 0.133 0.996
Sb 0.344 0.306 0.449
Sb 0.005 0.687 0.012
Sb 0.835 0.893 0.500
Sb 0.039 0.544 0.550
Br 0.832 0.348 0.135
Br 0.373 0.294 0.646
Br 0.177 0.907 0.162
Br 0.003 0.956 0.386
Br 0.680 0.681 0.343
Br 0.859 0.650 0.143
Br 0.497 0.177 0.424
Br 0.429 0.163 0.863
Br 0.522 0.912 0.850
Br 0.130 0.608 0.405
Br 0.830 0.475 0.864
Br 0.072 0.845 0.630
Br 0.992 0.104 0.657
Br 0.778 0.746 0.891
Br 0.954 0.325 0.453
Br 0.533 0.076 0.123
Br 0.339 0.597 0.701
Br 0.600 0.501 0.534
Br 0.181 0.400 0.860
Br 0.475 0.495 0.971
Br 0.603 0.943 0.374
Br 0.242 0.644 0.141
Br 0.672 0.831 0.615
Br 0.161 0.738 0.888
Br 0.823 0.172 0.862
Br 0.398 0.275 0.164
Br 0.922 0.086 0.122
Br 0.265 0.398 0.176
Rb has 9 or 11 Br at 3.50–3.90 Å; Sb has 3 or 6 Br at 2.49–2.58 Å; Br–Br contacts of 2.30 Å.
Volume 34.51 Å³/atom. Energy +3.0 meV/atom.
By those neighbours, the Rb polyhedra share corners and edges with one another and form sheets; no two Sb share an anion. All the bonds between cations and anions together form isolated groups and sheets.

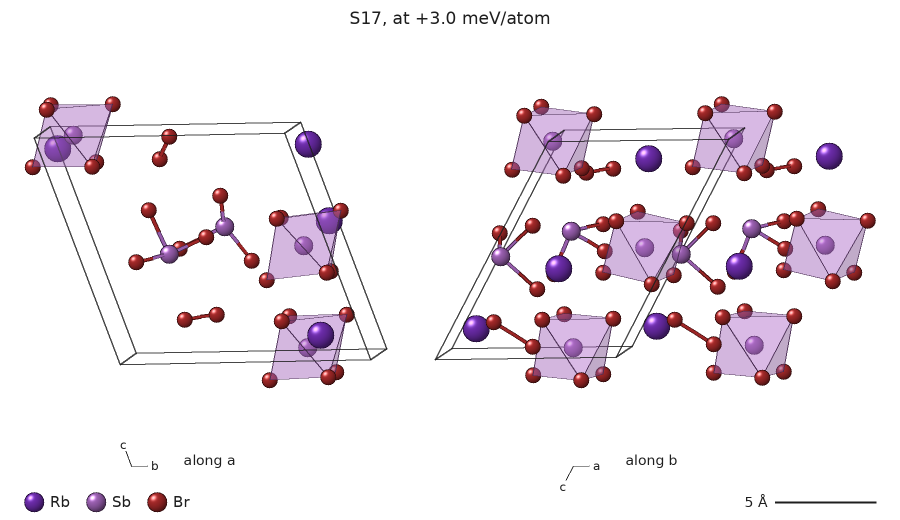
S17, at +3.0 meV/atom, seen along a (left) and along b (right), with its conventional cell outlined. Polyhedra are drawn round Sb where four to nine neighbours enclose it, and the bonds of Rb are left out.

S18, with 36 atoms in the cell that was calculated:
P1; a 9.005, b 12.527, c 12.908, α 103.4, β 104.1, γ 108.1
Rb 0.333 0.129 0.787
Rb 0.131 0.626 0.011
Rb 0.813 0.949 0.004
Sb 0.404 0.048 0.124
Sb 0.384 0.446 0.229
Sb 0.758 0.036 0.673
Sb 0.583 0.536 0.885
Sb 0.832 0.613 0.534
Br 0.505 0.203 0.315
Br 0.465 0.661 0.236
Br 0.906 0.194 0.870
Br 0.359 0.412 0.951
Br 0.407 0.408 0.683
Br 0.979 0.149 0.605
Br 0.076 0.405 0.149
Br 0.584 0.942 0.194
Br 0.281 0.890 0.925
Br 0.401 0.490 0.432
Br 0.602 0.872 0.487
Br 0.439 0.680 0.880
Br 0.768 0.663 0.090
Br 0.935 0.922 0.738
Br 0.955 0.280 0.379
Br 0.629 0.172 0.063
Br 0.143 0.706 0.606
Br 0.067 0.154 0.302
Br 0.798 0.522 0.328
Br 0.813 0.425 0.578
Br 0.730 0.394 0.897
Br 0.586 0.156 0.615
Br 0.804 0.666 0.823
Br 0.543 0.932 0.754
Br 0.166 0.916 0.172
Br 0.954 0.855 0.390
Br 0.213 0.145 0.041
Br 0.230 0.976 0.486
Rb has 9 or 11 Br at 3.45–3.95 Å; Sb has 3 or 6 Br at 2.50–2.59 Å; Br–Br contacts of 2.29–2.31 Å.
Volume 35.16 Å³/atom. Energy +3.0 meV/atom.
By those neighbours, the Rb polyhedra share corners, edges and faces with one another and form sheets; no two Sb share an anion. All the bonds between cations and anions together form isolated groups and sheets.

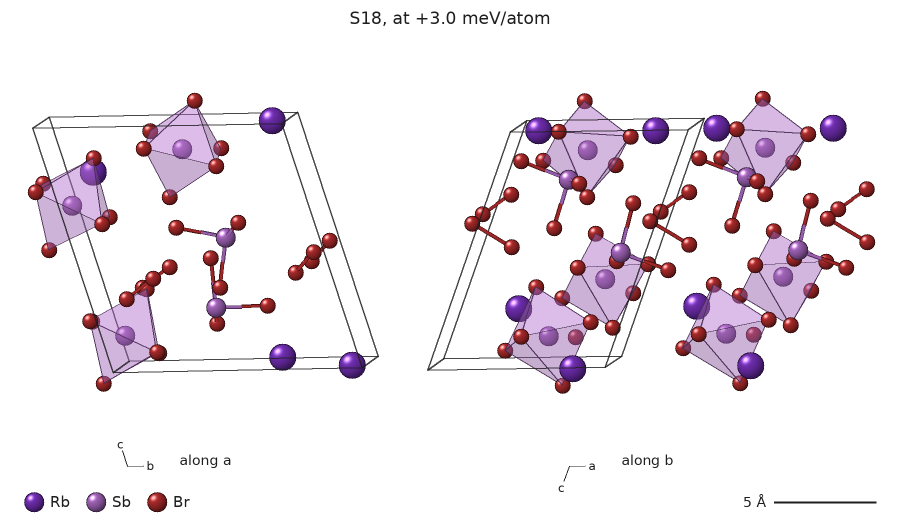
S18, at +3.0 meV/atom, seen along a (left) and along b (right), with its conventional cell outlined. Polyhedra are drawn round Sb where four to nine neighbours enclose it, and the bonds of Rb are left out.

S19, with 36 atoms in the cell that was calculated:
P1; a 9.121, b 12.780, c 12.795, α 65.2, β 69.4, γ 70.6
Rb 0.205 0.180 0.116
Rb 0.767 0.563 0.293
Rb 0.922 0.998 0.902
Sb 0.429 0.861 0.993
Sb 0.028 0.739 0.426
Sb 0.693 0.309 0.024
Sb 0.067 0.079 0.514
Sb 0.499 0.638 0.631
Br 0.467 0.651 0.136
Br 0.910 0.651 0.643
Br 0.752 0.093 0.157
Br 0.930 0.037 0.395
Br 0.044 0.292 0.364
Br 0.971 0.277 0.884
Br 0.760 0.806 0.370
Br 0.701 0.828 0.849
Br 0.381 0.078 0.859
Br 0.712 0.463 0.599
Br 0.630 0.524 0.897
Br 0.792 0.137 0.642
Br 0.094 0.865 0.656
Br 0.576 0.249 0.910
Br 0.406 0.685 0.447
Br 0.551 0.915 0.112
Br 0.378 0.359 0.601
Br 0.526 0.333 0.424
Br 0.280 0.533 0.771
Br 0.108 0.551 0.381
Br 0.340 0.021 0.381
Br 0.815 0.359 0.146
Br 0.197 0.127 0.627
Br 0.423 0.333 0.175
Br 0.307 0.810 0.875
Br 0.944 0.663 0.988
Br 0.147 0.910 0.126
Br 0.149 0.531 0.076
Rb has 10 or 11 Br at 3.42–4.17 Å (uncounted ones from 4.25); Sb has 3 or 6 Br at 2.49–2.58 Å; Br–Br contacts of 2.29–2.33 Å.
Volume 34.36 Å³/atom. Energy +3.0 meV/atom.
By those neighbours, the Rb polyhedra share corners, edges and faces with one another and form sheets; no two Sb share an anion. All the bonds between cations and anions together form isolated groups and a three-dimensional network.

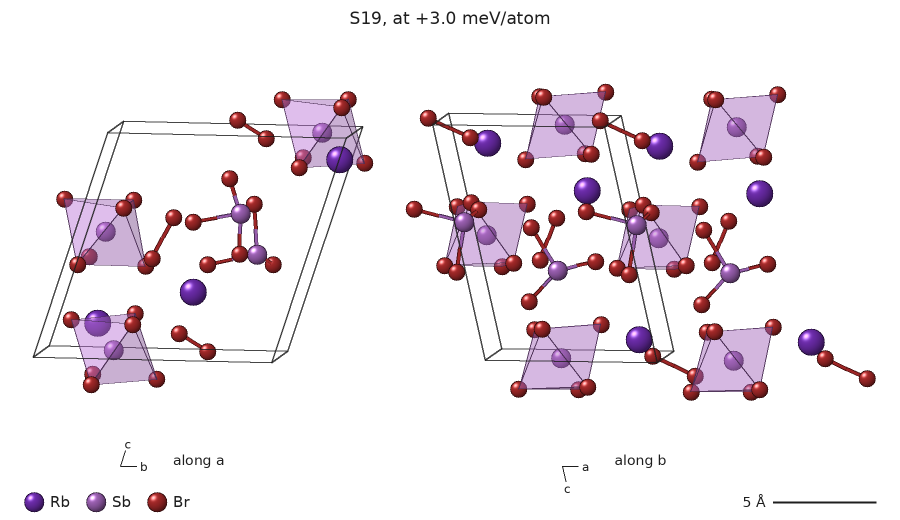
S19, at +3.0 meV/atom, seen along a (left) and along b (right), with its conventional cell outlined. Polyhedra are drawn round Sb where four to nine neighbours enclose it, and the bonds of Rb are left out.

S20, with 36 atoms in the cell that was calculated:
P1; a 9.016, b 12.472, c 12.883, α 101.5, β 107.0, γ 107.2
Rb 0.322 0.134 0.782
Rb 0.140 0.626 0.006
Rb 0.832 0.953 0.013
Sb 0.424 0.050 0.128
Sb 0.409 0.444 0.228
Sb 0.743 0.034 0.663
Sb 0.594 0.539 0.888
Sb 0.849 0.610 0.543
Br 0.532 0.204 0.319
Br 0.493 0.659 0.236
Br 0.917 0.198 0.854
Br 0.378 0.413 0.955
Br 0.395 0.425 0.684
Br 0.938 0.137 0.577
Br 0.098 0.405 0.140
Br 0.617 0.948 0.203
Br 0.293 0.894 0.929
Br 0.423 0.486 0.431
Br 0.569 0.865 0.483
Br 0.458 0.690 0.897
Br 0.797 0.653 0.094
Br 0.933 0.922 0.730
Br 0.980 0.288 0.367
Br 0.637 0.175 0.063
Br 0.161 0.706 0.624
Br 0.097 0.157 0.311
Br 0.823 0.513 0.342
Br 0.837 0.428 0.601
Br 0.734 0.391 0.886
Br 0.558 0.150 0.605
Br 0.803 0.673 0.823
Br 0.552 0.941 0.761
Br 0.196 0.918 0.180
Br 0.922 0.840 0.394
Br 0.222 0.146 0.042
Br 0.201 0.963 0.487
Rb has 9 or 11 Br at 3.42–4.03 Å; Sb has 3 or 6 Br at 2.50–2.59 Å; Br–Br contacts of 2.29–2.31 Å.
Volume 34.91 Å³/atom. Energy +3.1 meV/atom.

S21, with 36 atoms in the cell that was calculated:
P1; a 9.301, b 12.628, c 13.003, α 102.6, β 109.1, γ 111.1
Rb 0.397 0.894 0.188
Rb 0.721 0.555 0.166
Rb 0.891 0.072 0.985
Sb 0.311 0.005 0.880
Sb 0.672 0.548 0.669
Sb 0.998 0.984 0.318
Sb 0.159 0.488 0.093
Sb 0.980 0.409 0.486
Br 0.132 0.854 0.668
Br 0.614 0.357 0.709
Br 0.824 0.831 0.103
Br 0.995 0.607 0.033
Br 0.331 0.652 0.300
Br 0.152 0.854 0.357
Br 0.591 0.639 0.819
Br 0.548 0.129 0.835
Br 0.485 0.152 0.098
Br 0.018 0.596 0.435
Br 0.179 0.134 0.526
Br 0.931 0.364 0.150
Br 0.986 0.327 0.887
Br 0.216 0.107 0.256
Br 0.079 0.520 0.700
Br 0.459 0.874 0.930
Br 0.661 0.336 0.417
Br 0.385 0.468 0.495
Br 0.840 0.155 0.581
Br 0.545 0.047 0.495
Br 0.380 0.609 0.032
Br 0.767 0.849 0.363
Br 0.323 0.371 0.155
Br 0.829 0.102 0.263
Br 0.167 0.137 0.841
Br 0.467 0.813 0.630
Br 0.078 0.878 0.932
Br 0.727 0.836 0.638
Rb has 8 or 11 Br at 3.46–4.24 Å; Sb has 3 or 6 Br at 2.48–2.58 Å; Br–Br contacts of 2.30 Å.
Volume 34.58 Å³/atom. Energy +3.1 meV/atom.

S22, with 36 atoms in the cell that was calculated:
P1; a 9.637, b 12.526, c 12.736, α 61.6, β 68.5, γ 69.2
Rb 0.790 0.916 0.794
Rb 0.437 0.508 0.895
Rb 0.083 0.075 0.041
Sb 0.564 0.024 0.125
Sb 0.105 0.405 0.366
Sb 0.308 0.976 0.701
Sb 0.933 0.497 0.912
Sb 0.516 0.415 0.535
Br 0.546 0.865 0.342
Br 0.961 0.621 0.272
Br 0.412 0.097 0.760
Br 0.039 0.619 0.965
Br 0.959 0.661 0.693
Br 0.257 0.823 0.928
Br 0.357 0.441 0.211
Br 0.291 0.145 0.177
Br 0.592 0.182 0.897
Br 0.418 0.601 0.591
Br 0.196 0.860 0.647
Br 0.201 0.368 0.856
Br 0.908 0.335 0.133
Br 0.044 0.114 0.742
Br 0.597 0.535 0.312
Br 0.471 0.892 0.072
Br 0.771 0.358 0.586
Br 0.153 0.442 0.526
Br 0.698 0.148 0.454
Br 0.950 0.107 0.456
Br 0.663 0.617 0.976
Br 0.571 0.837 0.664
Br 0.830 0.376 0.855
Br 0.366 0.129 0.475
Br 0.664 0.158 0.166
Br 0.162 0.815 0.366
Br 0.839 0.911 0.057
Br 0.908 0.871 0.367
Rb has 9 or 12 Br at 3.51–4.13 Å; Sb has 3 or 6 Br at 2.47–2.60 Å; Br–Br contacts of 2.29–2.30 Å.
Volume 34.10 Å³/atom. Energy +3.2 meV/atom.
By those neighbours, the Rb polyhedra share corners and edges with one another and form sheets; no two Sb share an anion. All the bonds between cations and anions together form sheets.

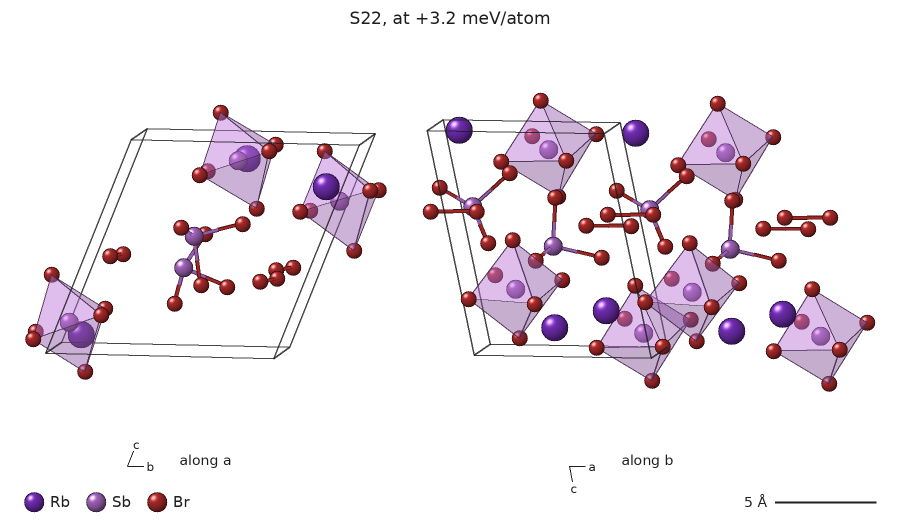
S22, at +3.2 meV/atom, seen along a (left) and along b (right), with its conventional cell outlined. Polyhedra are drawn round Sb where four to nine neighbours enclose it, and the bonds of Rb are left out.

S23, with 36 atoms in the cell that was calculated:
P1; a 9.337, b 12.460, c 12.724, α 99.5, β 111.2, γ 109.7
Rb 0.301 0.096 0.798
Rb 0.135 0.566 0.994
Rb 0.820 0.909 0.011
Sb 0.407 0.984 0.132
Sb 0.479 0.411 0.276
Sb 0.712 0.025 0.687
Sb 0.573 0.506 0.912
Sb 0.140 0.624 0.366
Br 0.582 0.132 0.338
Br 0.584 0.634 0.345
Br 0.895 0.166 0.904
Br 0.353 0.388 0.977
Br 0.378 0.359 0.703
Br 0.872 0.893 0.738
Br 0.166 0.376 0.199
Br 0.537 0.836 0.176
Br 0.228 0.838 0.916
Br 0.318 0.589 0.542
Br 0.539 0.884 0.474
Br 0.424 0.642 0.869
Br 0.762 0.651 0.125
Br 0.497 0.903 0.751
Br 0.871 0.440 0.317
Br 0.626 0.100 0.069
Br 0.989 0.603 0.643
Br 0.962 0.419 0.665
Br 0.071 0.780 0.462
Br 0.529 0.394 0.479
Br 0.724 0.372 0.961
Br 0.942 0.150 0.635
Br 0.784 0.621 0.842
Br 0.560 0.157 0.642
Br 0.174 0.861 0.183
Br 0.925 0.013 0.320
Br 0.242 0.109 0.069
Br 0.195 0.167 0.394
Rb has 9 to 11 Br at 3.51–3.91 Å; Sb has 3 or 6 Br at 2.47–2.59 Å; Br–Br contacts of 2.30–2.31 Å.
Volume 34.11 Å³/atom. Energy +3.2 meV/atom.

S24, with 36 atoms in the cell that was calculated:
P1; a 9.607, b 12.572, c 12.781, α 61.7, β 68.3, γ 69.1
Rb 0.785 0.914 0.797
Rb 0.433 0.519 0.889
Rb 0.082 0.082 0.030
Sb 0.559 0.021 0.127
Sb 0.102 0.409 0.366
Sb 0.306 0.977 0.700
Sb 0.928 0.496 0.916
Sb 0.517 0.414 0.535
Br 0.545 0.860 0.341
Br 0.962 0.627 0.278
Br 0.256 0.825 0.927
Br 0.032 0.617 0.972
Br 0.957 0.659 0.698
Br 0.194 0.857 0.651
Br 0.356 0.440 0.211
Br 0.286 0.140 0.181
Br 0.587 0.181 0.901
Br 0.410 0.602 0.587
Br 0.362 0.126 0.475
Br 0.200 0.370 0.859
Br 0.903 0.333 0.135
Br 0.040 0.113 0.742
Br 0.602 0.532 0.312
Br 0.465 0.892 0.071
Br 0.768 0.363 0.590
Br 0.155 0.437 0.530
Br 0.697 0.150 0.454
Br 0.947 0.109 0.462
Br 0.657 0.617 0.979
Br 0.571 0.838 0.663
Br 0.826 0.376 0.858
Br 0.409 0.099 0.757
Br 0.663 0.152 0.170
Br 0.162 0.804 0.383
Br 0.836 0.910 0.055
Br 0.926 0.898 0.339
Rb has 9 to 12 Br at 3.48–4.17 Å; Sb has 3 or 6 Br at 2.47–2.60 Å; Br–Br contacts of 2.29–2.30 Å.
Volume 34.19 Å³/atom. Energy +3.2 meV/atom.

The lowest state's formation energy from the elements is -0.714 eV per atom. It lies at +21.1 meV/atom against the lowest mixture of the competing phases that were tried. At 0 K in this potential, Rb3Sb5Br28 is unstable against decomposition into RbSbBr6, Br2 and SbBr3. In this potential, at 100 and 200 K Rb3Sb5Br28 is unstable, and would split into Br2, RbSbBr6 and SbBr3; at 300 K it is unstable, and would split into RbSbBr6, SbBr3 and Br2 gas; at 450 K it is unstable, and would split into Rb3Sb2Br9, SbBr3 and Br2 gas; at 600 K it is unstable, and would split into Rb3Sb2Br9, Br2 gas and SbBr3 gas; at 750 and 900 K it is unstable, and would split into RbBr, Br2 gas and SbBr3 gas.
